# The electronic structure of Ca3Sc2Cr2S3F18, state by state (part 1 of 2)

The nominal charges in Ca3Sc2Cr2S3F18 are Ca +2, Sc +3, Cr +6, S -2 and F -1. A search with a learned interatomic potential found its low states, of which a few were chosen to stand for the rest. The states were relaxed in DFT (VASP 6.6.1, r²SCAN+rVV10, PAW, a cutoff of 600 eV, no spin-orbit coupling and no U), keeping their symmetry. They were picked by the potential's energies, as the lowest states of the close polymorphs and of some unlike ones, with samples of the orderings, so some low states are left out. The relaxations used a coarser k-mesh than the final energies and bands. Spins started parallel, so other magnetic orders weren't tried here. A structure is given by its space group, its conventional cell in Å and degrees, and one atom of each site, with its Wyckoff position and fractional coordinates. Wave vectors and meshes refer to the primitive cell that was calculated, which isn't always the one printed. An atom's neighbours are those within 1.2 times the distance of its nearest, with each distance scaled by the two atoms' covalent radii, and any within the sum of those radii.

F1-1, one ordering of polymorph F1, has 56 atoms in the cell that was calculated.
Its relaxation, from the learned potential's structure, with the volume in Å³/atom, the pressure in GPa, the largest force in eV/Å and the energy in meV/atom above the last step's:
14.567 +0.06 0.239 +0.02
14.278 +1.26 0.241 +0.41
14.465 +0.05 0.066 -0.60
14.460 -0.04 0.087 -0.52
14.464 +0.04 0.111 -0.63
14.464 -0.01 0.180 0.00
The relaxation didn't finish. Its last structure:
P1; a 6.422, b 11.183, c 11.784, α 75.2, β 82.0, γ 86.2
Ca 0.876 0.521 0.082
Ca 0.082 0.080 0.165
Ca 0.636 0.206 0.004
Ca 0.600 0.350 0.703
Ca 0.112 0.746 0.289
Ca 0.193 0.461 0.529
Sc 0.380 0.030 0.857
Sc 0.607 0.932 0.295
Sc 0.398 0.354 0.219
Sc 0.669 0.566 0.368
Cr 0.878 0.887 0.003
Cr 0.461 0.131 0.516
Cr 0.116 0.338 0.872
Cr 0.963 0.251 0.446
S 0.172 0.726 0.552
S 0.634 0.600 0.813
S 0.871 0.803 0.583
S 0.335 0.685 0.814
S 0.338 0.802 0.652
S 0.814 0.756 0.760
F 0.346 0.215 0.154
F 0.703 0.094 0.196
F 0.034 0.486 0.913
F 0.511 0.991 0.446
F 0.505 0.227 0.357
F 0.678 0.866 0.144
F 0.776 0.384 0.384
F 0.185 0.367 0.376
F 0.091 0.858 0.106
F 0.875 0.721 0.998
F 0.927 0.321 0.583
F 0.932 0.586 0.445
F 0.001 0.196 0.307
F 0.312 0.924 0.266
F 0.544 0.504 0.539
F 0.190 0.464 0.139
F 0.233 0.424 0.717
F 0.621 0.748 0.372
F 0.346 0.597 0.362
F 0.838 0.335 0.833
F 0.915 0.913 0.316
F 0.402 0.342 0.901
F 0.573 0.503 0.226
F 0.191 0.186 0.823
F 0.118 0.926 0.878
F 0.604 0.158 0.816
F 0.165 0.127 0.512
F 0.641 0.370 0.088
F 0.634 0.920 0.913
F 0.754 0.135 0.524
F 0.889 0.054 0.003
F 0.431 0.037 0.679
F 0.360 0.065 0.017
F 0.004 0.257 0.029
F 0.896 0.625 0.230
F 0.420 0.277 0.572
Ca has 6 to 9 S/F at 2.19–3.12 Å (uncounted ones from 3.17); Sc has 6 or 7 F at 1.93–2.17 Å; Cr has 6 F at 1.86–1.97 Å; S–S contacts of 2.00–2.09 Å.
By those neighbours, the Ca polyhedra share corners, edges and faces with one another and form a three-dimensional network; the Sc polyhedra share corners with one another and form isolated groups; the Cr polyhedra share corners with one another and form isolated groups and chains. All the bonds between cations and anions together form isolated groups and a three-dimensional network.

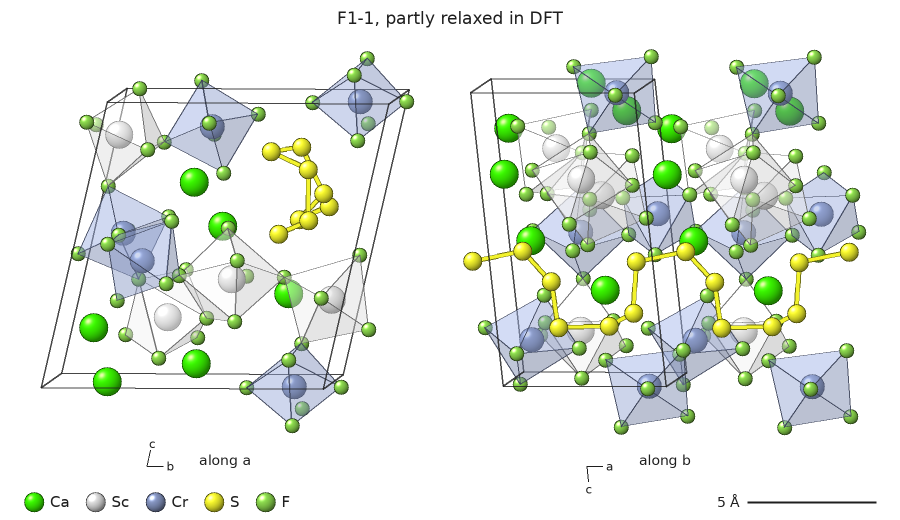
F1-1, partly relaxed in DFT, seen along a (left) and along b (right), with its conventional cell outlined. Polyhedra are drawn round Sc and Cr, and the bonds of Ca are left out.

Volume 14.46 Å³/atom. Energy 0.0 meV/atom above DFT's lowest, where the learned potential had 0.0 above its own lowest of these.
On the final k-mesh, 2×2×1, the largest force is 0.061 eV/Å.
The gap is 2.34 eV, and the smallest direct one 2.57 eV.
The valence top lies at k = (0.000, 0.500, 0.000) in the calculated cell's axes in the up spin, and is 73% S p, 13% Cr d and 11% F p. Its inverse masses along x, y and z are 1.18, 0.04 and -0.02 per electron mass.
The conduction bottom lies at k = (0.500, 0.000, 0.000) in the calculated cell's axes in the up spin, and is 84% Cr d and 11% F p. Its inverse masses along x, y and z are 0.45, 0.01 and 0.00 per electron mass.
The net moment's size is 12.00 μB for the 56 atoms, with Cr 2.69 in the atoms' spheres.
The relaxation and the bands in r²SCAN+rVV10 took 10330 s on 60 CPU cores (AMD EPYC), not counting earlier runs of it.
The bands nearest the valence top, in eV from it, for the up spin:
Γ: -0.50 -0.47 -0.46 -0.44 -0.37 -0.31 -0.14 -0.01 2.57 2.74 2.85 2.97 3.00 3.24 3.33 3.46
X: -0.51 -0.48 -0.46 -0.42 -0.37 -0.32 -0.13 0.00 2.57 2.74 2.85 2.97 2.99 3.24 3.33 3.43
Y: -0.61 -0.59 -0.51 -0.47 -0.46 -0.41 -0.34 -0.29 2.34 2.73 2.99 3.06 3.27 3.39 3.40 3.49
Z: -0.50 -0.47 -0.46 -0.44 -0.37 -0.31 -0.14 0.00 2.57 2.73 2.85 2.97 3.01 3.23 3.34 3.46
R: -0.61 -0.59 -0.50 -0.46 -0.46 -0.42 -0.33 -0.28 2.35 2.74 2.99 3.06 3.28 3.36 3.45 3.47
T: -0.61 -0.60 -0.51 -0.47 -0.46 -0.41 -0.34 -0.29 2.34 2.74 2.99 3.06 3.26 3.40 3.40 3.49
U: -0.51 -0.48 -0.46 -0.42 -0.37 -0.32 -0.13 0.00 2.57 2.73 2.85 2.97 3.01 3.24 3.33 3.43
V: -0.61 -0.59 -0.51 -0.47 -0.45 -0.42 -0.33 -0.28 2.35 2.74 2.99 3.06 3.28 3.37 3.45 3.47
0.2 of the way from Γ to X: -0.50 -0.47 -0.46 -0.43 -0.37 -0.31 -0.14 -0.01 2.57 2.74 2.85 2.97 3.00 3.24 3.33 3.46
0.4 of the way from Γ to X: -0.50 -0.47 -0.46 -0.43 -0.37 -0.31 -0.14 0.00 2.57 2.74 2.85 2.97 3.00 3.24 3.33 3.45
0.6 of the way from Γ to X: -0.50 -0.48 -0.46 -0.43 -0.37 -0.32 -0.13 0.00 2.57 2.74 2.85 2.97 2.99 3.24 3.33 3.44
0.8 of the way from Γ to X: -0.51 -0.48 -0.46 -0.42 -0.37 -0.32 -0.13 0.00 2.57 2.74 2.85 2.97 2.99 3.24 3.33 3.43
0.2 of the way from Y to Γ: -0.61 -0.56 -0.49 -0.47 -0.45 -0.39 -0.34 -0.27 2.36 2.73 2.99 3.05 3.23 3.35 3.42 3.47
0.4 of the way from Y to Γ: -0.62 -0.50 -0.47 -0.46 -0.41 -0.36 -0.32 -0.23 2.41 2.74 2.98 3.01 3.16 3.32 3.43 3.45
0.6 of the way from Y to Γ: -0.57 -0.48 -0.46 -0.46 -0.37 -0.34 -0.23 -0.14 2.47 2.74 2.94 2.97 3.08 3.28 3.39 3.46
0.8 of the way from Y to Γ: -0.51 -0.47 -0.46 -0.45 -0.37 -0.32 -0.16 -0.05 2.54 2.74 2.88 2.97 3.02 3.25 3.35 3.46
0.2 of the way from Γ to Z: -0.50 -0.47 -0.46 -0.44 -0.37 -0.31 -0.14 -0.01 2.57 2.74 2.85 2.97 3.00 3.23 3.33 3.46
0.4 of the way from Γ to Z: -0.50 -0.47 -0.46 -0.44 -0.37 -0.31 -0.14 -0.01 2.57 2.74 2.85 2.97 3.00 3.23 3.33 3.46
0.6 of the way from Γ to Z: -0.50 -0.47 -0.46 -0.44 -0.37 -0.31 -0.14 0.00 2.57 2.74 2.85 2.97 3.00 3.23 3.33 3.46
0.8 of the way from Γ to Z: -0.50 -0.47 -0.46 -0.44 -0.37 -0.31 -0.14 0.00 2.57 2.73 2.85 2.97 3.00 3.23 3.34 3.46
0.2 of the way from R to Γ: -0.61 -0.56 -0.49 -0.46 -0.45 -0.41 -0.33 -0.27 2.36 2.74 2.98 3.05 3.25 3.35 3.43 3.47
0.4 of the way from R to Γ: -0.61 -0.50 -0.48 -0.45 -0.42 -0.37 -0.32 -0.22 2.41 2.74 2.97 3.01 3.17 3.31 3.42 3.47
0.6 of the way from R to Γ: -0.57 -0.48 -0.46 -0.45 -0.38 -0.34 -0.24 -0.14 2.47 2.74 2.94 2.97 3.09 3.27 3.39 3.46
0.8 of the way from R to Γ: -0.51 -0.48 -0.46 -0.44 -0.37 -0.32 -0.16 -0.05 2.54 2.74 2.88 2.96 3.02 3.25 3.35 3.46
0.2 of the way from Γ to T: -0.51 -0.47 -0.46 -0.45 -0.37 -0.32 -0.16 -0.05 2.54 2.74 2.88 2.96 3.02 3.25 3.35 3.46
0.4 of the way from Γ to T: -0.57 -0.48 -0.46 -0.46 -0.37 -0.34 -0.23 -0.14 2.47 2.74 2.94 2.97 3.08 3.28 3.39 3.45
0.6 of the way from Γ to T: -0.61 -0.50 -0.47 -0.46 -0.41 -0.36 -0.32 -0.23 2.41 2.74 2.98 3.01 3.16 3.31 3.42 3.44
0.8 of the way from Γ to T: -0.61 -0.56 -0.49 -0.47 -0.45 -0.40 -0.34 -0.27 2.36 2.74 2.98 3.05 3.23 3.36 3.42 3.47
0.2 of the way from U to Γ: -0.51 -0.48 -0.46 -0.43 -0.37 -0.32 -0.13 0.00 2.57 2.73 2.85 2.97 3.01 3.24 3.33 3.43
0.4 of the way from U to Γ: -0.50 -0.48 -0.46 -0.43 -0.37 -0.32 -0.14 0.00 2.57 2.73 2.85 2.97 3.00 3.24 3.33 3.44
0.6 of the way from U to Γ: -0.50 -0.47 -0.46 -0.43 -0.37 -0.31 -0.14 0.00 2.57 2.74 2.85 2.97 3.00 3.24 3.33 3.44
0.8 of the way from U to Γ: -0.50 -0.47 -0.46 -0.44 -0.37 -0.31 -0.14 -0.01 2.57 2.74 2.85 2.97 3.00 3.24 3.33 3.46
0.2 of the way from Γ to V: -0.51 -0.48 -0.46 -0.44 -0.37 -0.32 -0.16 -0.05 2.54 2.74 2.88 2.97 3.02 3.25 3.35 3.46
0.4 of the way from Γ to V: -0.58 -0.48 -0.46 -0.45 -0.38 -0.34 -0.24 -0.14 2.47 2.74 2.94 2.97 3.08 3.27 3.39 3.46
0.6 of the way from Γ to V: -0.62 -0.50 -0.47 -0.45 -0.42 -0.36 -0.32 -0.22 2.41 2.74 2.98 3.00 3.16 3.31 3.42 3.47
0.8 of the way from Γ to V: -0.61 -0.56 -0.49 -0.46 -0.45 -0.41 -0.34 -0.27 2.36 2.74 2.99 3.05 3.24 3.35 3.44 3.47
The bands nearest the valence top, in eV from it, for the down spin:
Γ: -2.99 -2.87 -2.14 -2.09 -0.82 -0.44 -0.15 -0.02 2.99 3.20 3.27 3.35 3.43 3.46 3.62 3.64
X: -2.98 -2.88 -2.14 -2.09 -0.82 -0.43 -0.15 -0.03 2.98 3.20 3.28 3.35 3.43 3.46 3.63 3.64
Y: -3.03 -2.98 -1.71 -1.52 -1.03 -0.93 -0.57 -0.43 3.30 3.31 3.33 3.39 3.47 3.52 3.58 3.68
Z: -2.99 -2.88 -2.13 -2.08 -0.82 -0.44 -0.15 -0.02 2.99 3.20 3.27 3.35 3.43 3.46 3.62 3.65
R: -3.04 -3.00 -1.70 -1.51 -1.03 -0.93 -0.57 -0.43 3.30 3.31 3.34 3.40 3.48 3.52 3.58 3.68
T: -3.03 -2.98 -1.70 -1.52 -1.03 -0.93 -0.57 -0.43 3.30 3.31 3.34 3.40 3.48 3.52 3.58 3.68
U: -2.99 -2.88 -2.14 -2.08 -0.82 -0.44 -0.15 -0.02 2.99 3.20 3.28 3.35 3.42 3.46 3.63 3.64
V: -3.03 -3.00 -1.71 -1.52 -1.03 -0.93 -0.57 -0.43 3.30 3.30 3.33 3.39 3.48 3.52 3.58 3.68
0.2 of the way from Γ to X: -2.98 -2.88 -2.14 -2.09 -0.82 -0.44 -0.15 -0.02 2.99 3.20 3.28 3.35 3.43 3.46 3.62 3.64
0.4 of the way from Γ to X: -2.98 -2.88 -2.14 -2.09 -0.82 -0.44 -0.15 -0.02 2.99 3.20 3.28 3.35 3.43 3.46 3.62 3.64
0.6 of the way from Γ to X: -2.98 -2.88 -2.14 -2.09 -0.82 -0.43 -0.15 -0.03 2.99 3.20 3.28 3.35 3.43 3.46 3.62 3.64
0.8 of the way from Γ to X: -2.98 -2.88 -2.14 -2.09 -0.82 -0.43 -0.15 -0.03 2.98 3.20 3.28 3.35 3.43 3.46 3.63 3.64
0.2 of the way from Y to Γ: -3.03 -2.97 -1.78 -1.56 -1.04 -0.85 -0.52 -0.39 3.26 3.29 3.32 3.39 3.47 3.51 3.58 3.72
0.4 of the way from Y to Γ: -3.02 -2.96 -1.91 -1.69 -1.03 -0.68 -0.39 -0.30 3.16 3.25 3.32 3.38 3.46 3.50 3.58 3.77
0.6 of the way from Y to Γ: -3.02 -2.93 -2.03 -1.87 -0.96 -0.54 -0.25 -0.19 3.07 3.21 3.33 3.35 3.44 3.48 3.60 3.72
0.8 of the way from Y to Γ: -2.99 -2.90 -2.11 -2.02 -0.86 -0.46 -0.17 -0.07 3.01 3.20 3.30 3.35 3.43 3.46 3.61 3.66
0.2 of the way from Γ to Z: -2.99 -2.87 -2.14 -2.09 -0.82 -0.44 -0.15 -0.02 2.99 3.20 3.27 3.35 3.43 3.46 3.62 3.64
0.4 of the way from Γ to Z: -2.99 -2.88 -2.14 -2.09 -0.82 -0.44 -0.15 -0.02 2.99 3.20 3.27 3.35 3.43 3.46 3.62 3.64
0.6 of the way from Γ to Z: -2.99 -2.88 -2.14 -2.08 -0.82 -0.44 -0.15 -0.02 2.99 3.20 3.27 3.35 3.43 3.46 3.62 3.65
0.8 of the way from Γ to Z: -2.99 -2.88 -2.13 -2.08 -0.82 -0.44 -0.15 -0.02 2.99 3.20 3.27 3.35 3.43 3.46 3.62 3.65
0.2 of the way from R to Γ: -3.04 -3.00 -1.77 -1.56 -1.04 -0.84 -0.52 -0.39 3.26 3.29 3.32 3.40 3.48 3.51 3.58 3.72
0.4 of the way from R to Γ: -3.04 -2.98 -1.90 -1.69 -1.02 -0.68 -0.39 -0.30 3.16 3.25 3.32 3.38 3.46 3.50 3.58 3.78
0.6 of the way from R to Γ: -3.03 -2.94 -2.02 -1.87 -0.96 -0.54 -0.25 -0.19 3.07 3.21 3.33 3.35 3.44 3.48 3.60 3.72
0.8 of the way from R to Γ: -3.00 -2.90 -2.11 -2.02 -0.86 -0.46 -0.17 -0.07 3.01 3.20 3.30 3.35 3.43 3.46 3.61 3.66
0.2 of the way from Γ to T: -3.00 -2.90 -2.11 -2.02 -0.87 -0.46 -0.17 -0.07 3.01 3.20 3.30 3.35 3.43 3.46 3.61 3.66
0.4 of the way from Γ to T: -3.02 -2.93 -2.02 -1.87 -0.96 -0.54 -0.25 -0.19 3.07 3.21 3.33 3.35 3.44 3.48 3.60 3.72
0.6 of the way from Γ to T: -3.02 -2.96 -1.90 -1.69 -1.03 -0.68 -0.39 -0.30 3.17 3.25 3.32 3.38 3.46 3.50 3.58 3.77
0.8 of the way from Γ to T: -3.03 -2.98 -1.77 -1.56 -1.04 -0.85 -0.52 -0.39 3.26 3.29 3.32 3.40 3.48 3.51 3.58 3.72
0.2 of the way from U to Γ: -2.99 -2.88 -2.14 -2.08 -0.82 -0.44 -0.15 -0.02 2.99 3.20 3.28 3.35 3.42 3.46 3.63 3.64
0.4 of the way from U to Γ: -2.99 -2.88 -2.14 -2.08 -0.82 -0.44 -0.15 -0.02 2.99 3.20 3.28 3.35 3.43 3.46 3.62 3.64
0.6 of the way from U to Γ: -2.99 -2.88 -2.14 -2.09 -0.82 -0.44 -0.15 -0.02 2.99 3.20 3.28 3.35 3.43 3.46 3.62 3.64
0.8 of the way from U to Γ: -2.99 -2.87 -2.14 -2.09 -0.82 -0.44 -0.15 -0.02 2.99 3.20 3.28 3.35 3.43 3.46 3.62 3.64
0.2 of the way from Γ to V: -2.99 -2.90 -2.11 -2.02 -0.86 -0.46 -0.17 -0.07 3.01 3.20 3.30 3.35 3.43 3.46 3.61 3.66
0.4 of the way from Γ to V: -3.02 -2.94 -2.03 -1.87 -0.96 -0.54 -0.25 -0.19 3.07 3.21 3.33 3.35 3.44 3.48 3.60 3.72
0.6 of the way from Γ to V: -3.03 -2.98 -1.91 -1.69 -1.02 -0.68 -0.39 -0.30 3.16 3.25 3.32 3.38 3.46 3.50 3.58 3.78
0.8 of the way from Γ to V: -3.03 -3.00 -1.78 -1.56 -1.04 -0.84 -0.52 -0.39 3.25 3.29 3.32 3.39 3.48 3.51 3.58 3.72
The density of states per eV and atom, smeared by 0.1 eV, against the energy in eV from the valence top. An orbital's share counts only what lies in the atoms' spheres. Energies with no states are left out. Columns: total, F p, Ca d, Sc d, Cr d, up, down.
-7.4: 0.02 0.01 0.00 0.00 0.00 0.02 0.00
-7.2: 0.05 0.03 0.00 0.00 0.00 0.02 0.02
-7.0: 0.06 0.04 0.00 0.00 0.00 0.04 0.02
-6.8: 0.15 0.10 0.00 0.00 0.01 0.09 0.07
-6.6: 0.32 0.18 0.00 0.00 0.02 0.19 0.13
-6.4: 0.47 0.30 0.00 0.01 0.03 0.28 0.19
-6.2: 0.70 0.46 0.00 0.01 0.03 0.37 0.32
-6.0: 0.94 0.61 0.00 0.02 0.04 0.48 0.46
-5.8: 1.15 0.73 0.01 0.02 0.05 0.60 0.55
-5.6: 1.14 0.74 0.01 0.02 0.04 0.57 0.57
-5.4: 1.12 0.74 0.01 0.01 0.04 0.56 0.56
-5.2: 1.15 0.78 0.01 0.01 0.03 0.54 0.61
-5.0: 1.10 0.76 0.01 0.01 0.02 0.53 0.57
-4.8: 1.19 0.85 0.01 0.01 0.02 0.59 0.60
-4.6: 1.12 0.81 0.01 0.01 0.01 0.56 0.55
-4.4: 1.21 0.89 0.01 0.01 0.01 0.61 0.60
-4.2: 1.34 1.00 0.01 0.01 0.01 0.67 0.67
-4.0: 1.46 1.12 0.01 0.01 0.01 0.73 0.73
-3.8: 1.51 1.18 0.01 0.00 0.01 0.76 0.75
-3.6: 1.33 1.05 0.01 0.00 0.01 0.65 0.68
-3.4: 1.26 1.00 0.00 0.00 0.01 0.64 0.62
-3.2: 1.02 0.81 0.00 0.00 0.00 0.48 0.54
-3.0: 0.48 0.36 0.00 0.00 0.00 0.18 0.30
-2.8: 0.07 0.03 0.00 0.00 0.00 0.02 0.05
-2.2: 0.10 0.01 0.00 0.00 0.00 0.06 0.05
-2.0: 0.07 0.01 0.00 0.00 0.00 0.03 0.04
-1.8: 0.05 0.00 0.00 0.00 0.00 0.03 0.02
-1.6: 0.09 0.01 0.00 0.00 0.00 0.05 0.05
-1.4: 0.05 0.00 0.00 0.00 0.02 0.04 0.02
-1.2: 0.18 0.02 0.00 0.00 0.12 0.17 0.01
-1.0: 0.30 0.03 0.00 0.00 0.12 0.23 0.07
-0.8: 0.26 0.03 0.00 0.00 0.11 0.20 0.06
-0.6: 0.34 0.04 0.00 0.00 0.17 0.28 0.05
-0.4: 0.42 0.05 0.00 0.00 0.21 0.35 0.08
-0.2: 0.16 0.01 0.00 0.00 0.05 0.11 0.04
0.0: 0.10 0.00 0.00 0.00 0.00 0.05 0.05
0.2: 0.01 0.00 0.00 0.00 0.00 0.00 0.00
2.2: 0.01 0.00 0.00 0.00 0.01 0.01 0.00
2.4: 0.04 0.00 0.00 0.00 0.03 0.04 0.00
2.6: 0.06 0.01 0.00 0.00 0.05 0.06 0.00
2.8: 0.12 0.01 0.00 0.00 0.08 0.11 0.01
3.0: 0.19 0.02 0.00 0.00 0.09 0.15 0.04
3.2: 0.26 0.02 0.00 0.01 0.16 0.11 0.15
3.4: 0.53 0.04 0.00 0.01 0.28 0.24 0.28
3.6: 0.40 0.03 0.00 0.01 0.21 0.18 0.23
3.8: 0.33 0.02 0.00 0.04 0.17 0.05 0.28
4.0: 0.73 0.04 0.00 0.18 0.30 0.18 0.56
4.2: 0.72 0.04 0.00 0.29 0.19 0.27 0.45
4.4: 0.95 0.07 0.00 0.58 0.10 0.48 0.47
4.6: 0.66 0.05 0.01 0.29 0.13 0.20 0.46
4.8: 0.38 0.03 0.01 0.04 0.13 0.10 0.28
5.0: 0.25 0.02 0.01 0.09 0.05 0.09 0.16
5.2: 0.09 0.01 0.00 0.05 0.00 0.04 0.05
5.4: 0.05 0.00 0.00 0.01 0.00 0.02 0.03
5.6: 0.11 0.01 0.01 0.06 0.00 0.06 0.05
5.8: 0.37 0.03 0.03 0.22 0.00 0.19 0.18
6.0: 0.32 0.02 0.05 0.11 0.00 0.16 0.16
6.2: 0.37 0.03 0.04 0.19 0.01 0.20 0.17
6.4: 0.40 0.03 0.05 0.21 0.01 0.19 0.21
6.6: 0.42 0.03 0.12 0.14 0.00 0.20 0.22
6.8: 0.40 0.02 0.17 0.06 0.00 0.20 0.20
7.0: 0.46 0.02 0.23 0.02 0.00 0.23 0.23
7.2: 0.46 0.02 0.25 0.01 0.00 0.24 0.22
7.4: 0.64 0.03 0.36 0.01 0.00 0.32 0.31
7.6: 0.70 0.04 0.41 0.01 0.00 0.35 0.35
7.8: 0.67 0.03 0.38 0.01 0.00 0.33 0.34
8.0: 0.61 0.03 0.35 0.01 0.00 0.31 0.31
8.2: 0.65 0.04 0.36 0.01 0.00 0.32 0.32
8.4: 0.65 0.04 0.37 0.01 0.00 0.32 0.33
8.6: 0.55 0.04 0.30 0.01 0.00 0.27 0.27
8.8: 0.42 0.03 0.20 0.00 0.00 0.21 0.21
9.0: 0.25 0.02 0.08 0.00 0.00 0.12 0.13
9.2: 0.30 0.02 0.06 0.00 0.00 0.15 0.14
9.4: 0.28 0.02 0.04 0.00 0.00 0.14 0.13
9.6: 0.24 0.02 0.03 0.00 0.00 0.11 0.13
9.8: 0.26 0.02 0.03 0.00 0.00 0.14 0.12
10.0: 0.30 0.02 0.03 0.00 0.00 0.16 0.15
10.2: 0.27 0.02 0.02 0.00 0.00 0.13 0.14
10.4: 0.26 0.02 0.02 0.00 0.00 0.13 0.13
10.6: 0.22 0.02 0.01 0.00 0.00 0.11 0.11
10.8: 0.28 0.02 0.02 0.00 0.00 0.15 0.14
11.0: 0.31 0.02 0.02 0.00 0.00 0.15 0.15
11.2: 0.23 0.02 0.01 0.00 0.00 0.11 0.11
11.4: 0.32 0.03 0.02 0.00 0.00 0.18 0.15
11.6: 0.31 0.03 0.01 0.00 0.00 0.15 0.17
11.8: 0.25 0.02 0.01 0.00 0.00 0.13 0.13
12.0: 0.32 0.03 0.02 0.00 0.00 0.17 0.15
12.2: 0.34 0.03 0.02 0.00 0.00 0.17 0.16
12.4: 0.32 0.03 0.01 0.00 0.00 0.15 0.17
12.6: 0.33 0.03 0.02 0.00 0.00 0.18 0.15
12.8: 0.35 0.03 0.02 0.00 0.00 0.18 0.18
13.0: 0.39 0.03 0.02 0.00 0.00 0.19 0.20
13.2: 0.33 0.03 0.01 0.00 0.00 0.17 0.16
13.4: 0.26 0.02 0.01 0.00 0.00 0.13 0.13

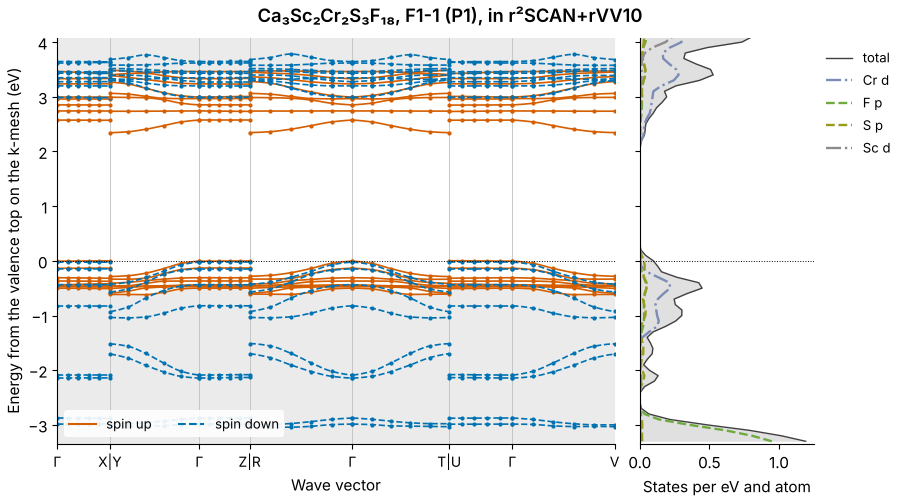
Bands and density of states of F1-1, in its cell of 56 atoms. The gap is 2.34 eV and indirect. The valence top lies at k = (0.00, 0.50, 0.00) in the calculated cell's axes with most weight on S p, and the conduction bottom at k = (0.50, 0.00, 0.00) in the calculated cell's axes with most on Cr d. Dots are calculated levels and lines join them in order of energy; only 16 bands round the valence top were kept for each spin, and any others lie in the grey areas.

F1-18, an ordering of polymorph F1, has 56 atoms in the cell that was calculated.
Its relaxation, from the learned potential's structure, with the volume in Å³/atom, the pressure in GPa, the largest force in eV/Å and the energy in meV/atom above the last step's:
14.410 +0.05 0.234 +1.09
14.123 +1.17 0.231 +1.21
14.261 +0.04 0.081 +0.17
14.242 +0.07 0.067 +0.05
14.243 -0.01 0.082 +0.11
14.286 -0.02 0.090 +0.05
14.271 -0.02 0.023 0.00
Relaxed:
P1; a 6.355, b 11.053, c 11.814, α 76.5, β 82.8, γ 85.1
Ca 0.105 0.092 0.161
Ca 0.640 0.217 0.010
Ca 0.594 0.354 0.704
Ca 0.172 0.741 0.285
Ca 0.418 0.375 0.234
Ca 0.189 0.452 0.531
Sc 0.389 0.033 0.858
Sc 0.888 0.534 0.083
Sc 0.616 0.933 0.295
Sc 0.681 0.568 0.363
Cr 0.889 0.889 0.005
Cr 0.446 0.121 0.523
Cr 0.115 0.346 0.874
Cr 0.937 0.244 0.446
S 0.164 0.718 0.551
S 0.629 0.601 0.812
S 0.854 0.795 0.580
S 0.324 0.687 0.812
S 0.322 0.800 0.651
S 0.803 0.759 0.755
F 0.365 0.226 0.149
F 0.725 0.089 0.199
F 0.015 0.496 0.926
F 0.506 0.976 0.452
F 0.484 0.207 0.369
F 0.683 0.866 0.141
F 0.741 0.381 0.366
F 0.144 0.359 0.383
F 0.104 0.858 0.109
F 0.894 0.713 0.001
F 0.898 0.326 0.578
F 0.933 0.589 0.443
F 0.986 0.177 0.316
F 0.312 0.937 0.264
F 0.548 0.507 0.534
F 0.161 0.468 0.130
F 0.224 0.432 0.719
F 0.551 0.743 0.353
F 0.353 0.550 0.354
F 0.836 0.342 0.833
F 0.908 0.875 0.329
F 0.403 0.353 0.902
F 0.609 0.564 0.188
F 0.194 0.193 0.823
F 0.126 0.926 0.883
F 0.608 0.161 0.818
F 0.144 0.125 0.521
F 0.700 0.391 0.090
F 0.647 0.918 0.913
F 0.741 0.124 0.530
F 0.891 0.056 0.004
F 0.425 0.030 0.685
F 0.374 0.067 0.016
F 0.015 0.258 0.024
F 0.936 0.621 0.231
F 0.410 0.272 0.579
Ca has 7 to 9 S/F at 2.20–3.09 Å (uncounted ones from 2.74); Sc has 6 or 7 F at 1.92–2.24 Å; Cr has 6 F at 1.84–2.01 Å; S–S contacts of 2.00–2.10 Å.
By those neighbours, the Ca polyhedra share corners, edges and faces with one another and form a three-dimensional network; the Sc polyhedra share corners and edges with one another and form isolated groups; the Cr polyhedra share corners with one another and form isolated groups and chains. All the bonds between cations and anions together form isolated groups and a three-dimensional network.

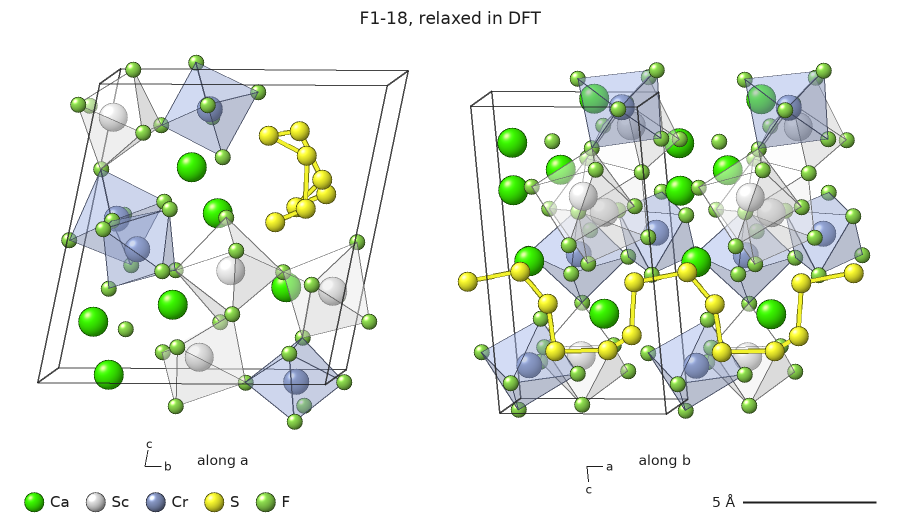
F1-18, relaxed in DFT, seen along a (left) and along b (right), with its conventional cell outlined. Polyhedra are drawn round Sc and Cr, and the bonds of Ca are left out.

Volume 14.27 Å³/atom. Energy +4.8 meV/atom above DFT's lowest, where the learned potential had +7.5 above its own lowest of these.
On the final k-mesh, 4×2×2, the largest force is 0.059 eV/Å.
The gap is 2.54 eV, and the smallest direct one 2.71 eV.
The valence top lies at k = (0.000, 0.500, 0.500) in the calculated cell's axes in the up spin, and is 84% S p, 8% F p and 4% Cr d. Its inverse masses along x, y and z are 1.19, 0.01 and 0.00 per electron mass.
The conduction bottom lies at k = (0.500, 0.000, 0.000) in the calculated cell's axes in the up spin, and is 84% Cr d and 11% F p. Its inverse masses along x, y and z are 0.30, 0.00 and 0.00 per electron mass.
The net moment's size is 12.00 μB for the 56 atoms, with Cr 2.69 in the atoms' spheres.
The relaxation and the bands in r²SCAN+rVV10 took 31837 s on 16 CPU cores (AMD EPYC).
The density of states per eV and atom, smeared by 0.1 eV, against the energy in eV from the valence top. An orbital's share counts only what lies in the atoms' spheres. Energies with no states are left out. Columns: total, F p, S p, Ca d, Sc d, Cr d, up, down.
-7.2: 0.01 0.00 0.00 0.00 0.00 0.00 0.01 0.00
-7.0: 0.04 0.03 0.00 0.00 0.00 0.00 0.03 0.01
-6.8: 0.07 0.05 0.00 0.00 0.00 0.00 0.03 0.04
-6.6: 0.15 0.08 0.01 0.00 0.00 0.01 0.09 0.06
-6.4: 0.48 0.29 0.02 0.00 0.01 0.02 0.27 0.21
-6.2: 0.66 0.42 0.01 0.00 0.01 0.03 0.38 0.28
-6.0: 0.96 0.62 0.01 0.00 0.02 0.06 0.56 0.40
-5.8: 1.17 0.75 0.02 0.01 0.02 0.06 0.60 0.57
-5.6: 1.16 0.75 0.02 0.01 0.02 0.05 0.58 0.58
-5.4: 1.13 0.76 0.01 0.01 0.01 0.03 0.54 0.59
-5.2: 1.06 0.72 0.02 0.01 0.01 0.02 0.47 0.59
-5.0: 0.98 0.67 0.02 0.01 0.01 0.01 0.46 0.52
-4.8: 1.08 0.76 0.01 0.01 0.01 0.01 0.53 0.55
-4.6: 1.15 0.82 0.02 0.01 0.01 0.01 0.58 0.57
-4.4: 1.17 0.85 0.02 0.01 0.01 0.01 0.59 0.57
-4.2: 1.34 1.01 0.01 0.01 0.01 0.01 0.69 0.65
-4.0: 1.47 1.12 0.02 0.01 0.01 0.01 0.73 0.74
-3.8: 1.32 1.02 0.02 0.01 0.00 0.01 0.65 0.67
-3.6: 1.35 1.06 0.02 0.01 0.00 0.01 0.67 0.68
-3.4: 1.25 0.97 0.02 0.01 0.00 0.01 0.65 0.59
-3.2: 1.23 0.96 0.02 0.01 0.00 0.01 0.59 0.64
-3.0: 0.71 0.54 0.02 0.00 0.00 0.00 0.29 0.42
-2.8: 0.24 0.18 0.01 0.00 0.00 0.00 0.09 0.15
-2.6: 0.08 0.06 0.00 0.00 0.00 0.00 0.04 0.04
-2.4: 0.11 0.09 0.00 0.00 0.00 0.00 0.05 0.06
-2.2: 0.04 0.01 0.01 0.00 0.00 0.00 0.02 0.02
-2.0: 0.12 0.01 0.03 0.00 0.00 0.00 0.06 0.06
-1.8: 0.11 0.01 0.03 0.00 0.00 0.00 0.05 0.05
-1.6: 0.07 0.00 0.02 0.00 0.00 0.00 0.03 0.04
-1.4: 0.02 0.00 0.01 0.00 0.00 0.00 0.01 0.01
-1.2: 0.02 0.00 0.00 0.00 0.00 0.01 0.02 0.00
-1.0: 0.23 0.02 0.04 0.00 0.00 0.08 0.17 0.06
-0.8: 0.27 0.03 0.03 0.00 0.00 0.14 0.22 0.04
-0.6: 0.63 0.09 0.03 0.00 0.00 0.40 0.58 0.05
-0.4: 0.36 0.04 0.04 0.00 0.00 0.17 0.29 0.07
-0.2: 0.19 0.01 0.05 0.00 0.00 0.02 0.10 0.08
0.0: 0.09 0.00 0.03 0.00 0.00 0.00 0.04 0.04
0.2: 0.01 0.00 0.00 0.00 0.00 0.00 0.00 0.00
2.4: 0.01 0.00 0.00 0.00 0.00 0.01 0.01 0.00
2.6: 0.06 0.01 0.00 0.00 0.00 0.05 0.06 0.00
2.8: 0.03 0.00 0.00 0.00 0.00 0.02 0.03 0.00
3.0: 0.18 0.02 0.01 0.00 0.01 0.11 0.17 0.01
3.2: 0.32 0.03 0.02 0.00 0.01 0.16 0.27 0.05
3.4: 0.30 0.02 0.03 0.00 0.01 0.14 0.18 0.12
3.6: 0.43 0.03 0.03 0.00 0.02 0.22 0.16 0.27
3.8: 0.63 0.03 0.03 0.00 0.07 0.35 0.09 0.54
4.0: 0.76 0.04 0.03 0.00 0.20 0.31 0.19 0.56
4.2: 0.50 0.03 0.03 0.00 0.16 0.14 0.18 0.32
4.4: 0.65 0.05 0.01 0.00 0.35 0.10 0.32 0.33
4.6: 0.90 0.07 0.01 0.01 0.48 0.15 0.36 0.54
4.8: 0.65 0.05 0.04 0.01 0.24 0.12 0.23 0.41
5.0: 0.29 0.02 0.03 0.01 0.05 0.07 0.08 0.22
5.2: 0.03 0.00 0.00 0.00 0.01 0.01 0.01 0.02
5.4: 0.18 0.01 0.00 0.01 0.11 0.00 0.10 0.08
5.6: 0.20 0.01 0.00 0.01 0.12 0.00 0.10 0.10
5.8: 0.29 0.02 0.00 0.02 0.16 0.00 0.16 0.13
6.0: 0.25 0.02 0.00 0.03 0.09 0.00 0.11 0.13
6.2: 0.22 0.02 0.00 0.04 0.07 0.00 0.12 0.10
6.4: 0.35 0.03 0.00 0.04 0.19 0.01 0.18 0.18
6.6: 0.43 0.03 0.00 0.11 0.16 0.01 0.22 0.22
6.8: 0.32 0.02 0.00 0.12 0.05 0.00 0.15 0.17
7.0: 0.32 0.02 0.00 0.17 0.01 0.00 0.16 0.16
7.2: 0.44 0.02 0.00 0.23 0.01 0.00 0.22 0.21
7.4: 0.58 0.03 0.00 0.32 0.01 0.00 0.30 0.29
7.6: 0.65 0.04 0.00 0.38 0.01 0.00 0.33 0.32
7.8: 0.57 0.03 0.00 0.33 0.01 0.00 0.28 0.29

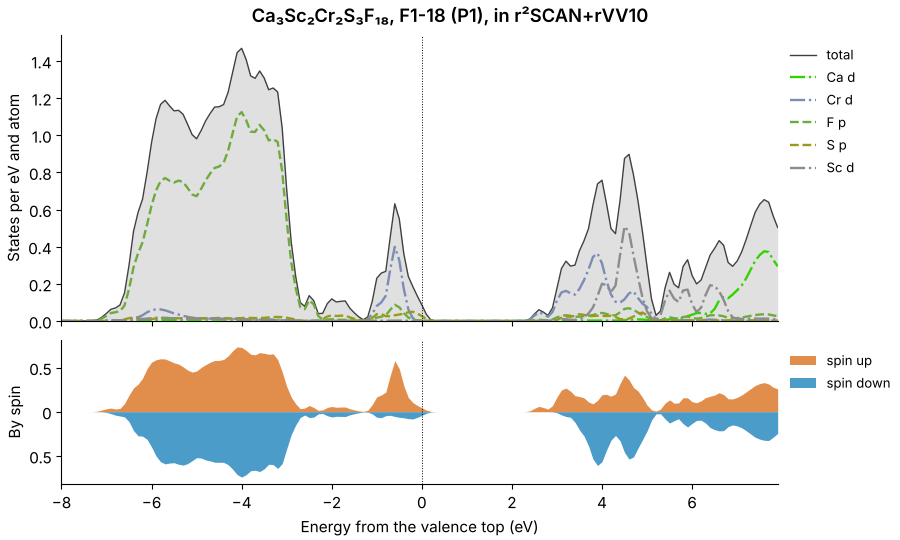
Density of states of F1-18, smeared by 0.1 eV. The gap on the k-mesh is 2.54 eV. The valence top has most weight on S p, and the conduction bottom on Cr d. No bands along a path were calculated for this cell of 56 atoms.

F1-5, an ordering of polymorph F1, has 56 atoms in the cell that was calculated.
Its relaxation, from the learned potential's structure, with the volume in Å³/atom, the pressure in GPa, the largest force in eV/Å and the energy in meV/atom above the last step's:
14.562 +0.11 0.254 +0.68
14.273 +1.28 0.255 +1.07
14.471 -0.02 0.078 0.00
14.464 -0.02 0.034 0.00
Relaxed:
P1; a 6.431, b 11.192, c 11.748, α 75.4, β 82.0, γ 86.3
Ca 0.878 0.512 0.085
Ca 0.082 0.076 0.162
Ca 0.633 0.206 0.004
Ca 0.602 0.353 0.702
Ca 0.110 0.748 0.290
Ca 0.193 0.465 0.528
Sc 0.876 0.888 0.991
Sc 0.607 0.934 0.296
Sc 0.398 0.350 0.221
Sc 0.669 0.568 0.367
Cr 0.385 0.045 0.851
Cr 0.462 0.132 0.520
Cr 0.117 0.335 0.872
Cr 0.965 0.252 0.447
S 0.177 0.731 0.550
S 0.637 0.595 0.809
S 0.874 0.805 0.583
S 0.336 0.679 0.814
S 0.338 0.803 0.656
S 0.817 0.751 0.760
F 0.347 0.210 0.156
F 0.708 0.094 0.194
F 0.034 0.483 0.913
F 0.514 0.991 0.449
F 0.508 0.225 0.359
F 0.672 0.872 0.143
F 0.779 0.385 0.387
F 0.188 0.367 0.377
F 0.083 0.865 0.111
F 0.872 0.711 0.996
F 0.930 0.323 0.584
F 0.932 0.588 0.445
F 0.001 0.198 0.308
F 0.311 0.927 0.269
F 0.544 0.506 0.539
F 0.192 0.459 0.140
F 0.232 0.424 0.716
F 0.624 0.749 0.371
F 0.347 0.600 0.360
F 0.838 0.331 0.833
F 0.913 0.915 0.320
F 0.402 0.341 0.899
F 0.574 0.499 0.228
F 0.193 0.185 0.815
F 0.154 0.933 0.877
F 0.603 0.159 0.814
F 0.168 0.128 0.512
F 0.638 0.368 0.088
F 0.608 0.924 0.901
F 0.755 0.137 0.528
F 0.884 0.063 0.993
F 0.431 0.038 0.684
F 0.357 0.068 0.007
F 0.009 0.258 0.030
F 0.895 0.625 0.228
F 0.420 0.279 0.573
Ca has 6 to 9 S/F at 2.19–3.10 Å (uncounted ones from 3.11); Sc has 6 or 7 F at 1.93–2.16 Å; Cr has 6 F at 1.86–1.97 Å; S–S contacts of 2.00–2.09 Å.
By those neighbours, the Ca polyhedra share corners, edges and faces with one another and form a three-dimensional network; the Sc polyhedra share corners with one another and form isolated groups; the Cr polyhedra share corners with one another and form chains. All the bonds between cations and anions together form isolated groups and a three-dimensional network.

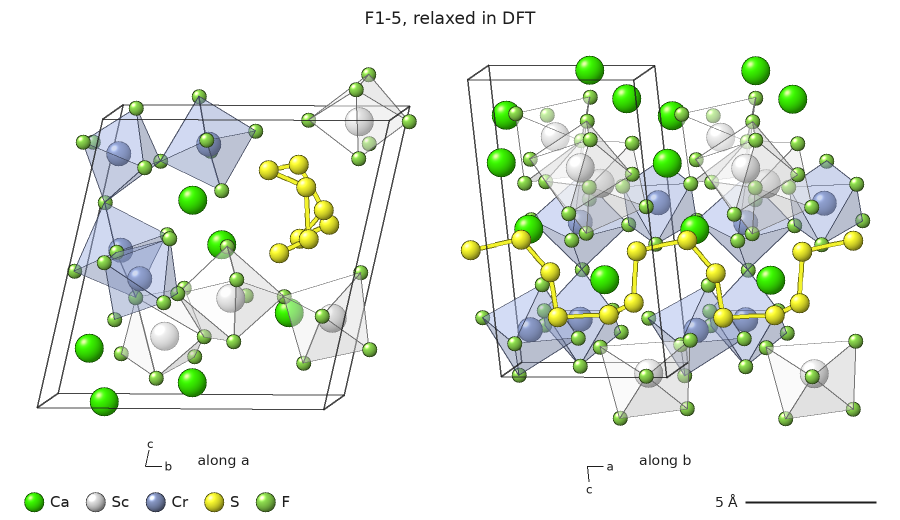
F1-5, relaxed in DFT, seen along a (left) and along b (right), with its conventional cell outlined. Polyhedra are drawn round Sc and Cr, and the bonds of Ca are left out.

Volume 14.46 Å³/atom. Energy +2.1 meV/atom above DFT's lowest, where the learned potential had +2.5 above its own lowest of these.
On the final k-mesh, 4×2×2, the largest force is 0.065 eV/Å.
The gap is 2.33 eV, and the smallest direct one 2.48 eV.
The valence top lies at k = (0.000, 0.000, 0.500) in the calculated cell's axes in the up spin, and is 77% S p, 10% Cr d and 10% F p. Its inverse masses along x, y and z are 1.02, 0.01 and 0.00 per electron mass.
The conduction bottom lies at k = (0.500, 0.000, 0.000) in the calculated cell's axes in the up spin, and is 85% Cr d and 10% F p. Its inverse masses along x, y and z are 0.40, 0.00 and 0.01 per electron mass.
The net moment's size is 12.00 μB for the 56 atoms, with Cr 2.69 to 2.70 in the atoms' spheres.
The relaxation and the bands in r²SCAN+rVV10 took 34533 s on 16 CPU cores (AMD EPYC).
The density of states per eV and atom, smeared by 0.1 eV, against the energy in eV from the valence top. An orbital's share counts only what lies in the atoms' spheres. Energies with no states are left out. Columns: total, F p, S p, Ca d, Sc d, Cr d, up, down.
-7.4: 0.01 0.00 0.00 0.00 0.00 0.00 0.01 0.00
-7.2: 0.05 0.03 0.00 0.00 0.00 0.00 0.04 0.01
-7.0: 0.08 0.06 0.00 0.00 0.00 0.01 0.04 0.04
-6.8: 0.14 0.09 0.00 0.00 0.00 0.01 0.08 0.05
-6.6: 0.30 0.18 0.01 0.00 0.00 0.02 0.19 0.12
-6.4: 0.51 0.30 0.02 0.00 0.00 0.03 0.30 0.21
-6.2: 0.67 0.43 0.01 0.00 0.01 0.03 0.35 0.32
-6.0: 0.79 0.52 0.01 0.00 0.01 0.04 0.42 0.37
-5.8: 1.03 0.67 0.02 0.01 0.02 0.05 0.54 0.49
-5.6: 1.17 0.77 0.02 0.01 0.02 0.04 0.57 0.60
-5.4: 1.14 0.75 0.02 0.01 0.02 0.03 0.54 0.59
-5.2: 1.10 0.74 0.02 0.01 0.02 0.02 0.53 0.57
-5.0: 1.11 0.77 0.02 0.01 0.01 0.02 0.56 0.55
-4.8: 1.16 0.83 0.01 0.01 0.01 0.02 0.58 0.59
-4.6: 1.13 0.82 0.01 0.01 0.01 0.02 0.57 0.57
-4.4: 1.21 0.89 0.02 0.01 0.01 0.01 0.61 0.60
-4.2: 1.33 0.99 0.02 0.01 0.01 0.01 0.67 0.66
-4.0: 1.54 1.18 0.02 0.01 0.01 0.01 0.77 0.76
-3.8: 1.50 1.17 0.02 0.01 0.00 0.01 0.74 0.76
-3.6: 1.32 1.04 0.02 0.01 0.00 0.01 0.65 0.68
-3.4: 1.26 1.00 0.02 0.00 0.00 0.01 0.64 0.62
-3.2: 1.08 0.84 0.02 0.00 0.00 0.00 0.50 0.57
-3.0: 0.64 0.48 0.02 0.00 0.00 0.00 0.26 0.38
-2.8: 0.08 0.05 0.01 0.00 0.00 0.00 0.02 0.06
-2.2: 0.04 0.00 0.01 0.00 0.00 0.00 0.02 0.02
-2.0: 0.11 0.01 0.03 0.00 0.00 0.00 0.06 0.06
-1.8: 0.12 0.01 0.03 0.00 0.00 0.00 0.06 0.06
-1.6: 0.07 0.00 0.02 0.00 0.00 0.00 0.03 0.03
-1.4: 0.04 0.00 0.01 0.00 0.00 0.02 0.03 0.01
-1.2: 0.19 0.02 0.01 0.00 0.00 0.13 0.19 0.01
-1.0: 0.29 0.03 0.04 0.00 0.00 0.12 0.22 0.07
-0.8: 0.31 0.04 0.02 0.00 0.00 0.18 0.27 0.04
-0.6: 0.37 0.05 0.03 0.00 0.00 0.19 0.31 0.06
-0.4: 0.33 0.03 0.05 0.00 0.00 0.13 0.25 0.08
-0.2: 0.20 0.01 0.05 0.00 0.00 0.04 0.13 0.08
0.0: 0.07 0.00 0.02 0.00 0.00 0.00 0.04 0.03
2.2: 0.01 0.00 0.00 0.00 0.00 0.01 0.01 0.00
2.4: 0.07 0.01 0.00 0.00 0.00 0.06 0.07 0.00
2.6: 0.08 0.01 0.00 0.00 0.00 0.07 0.08 0.00
2.8: 0.09 0.01 0.00 0.00 0.00 0.06 0.08 0.00
3.0: 0.19 0.02 0.02 0.00 0.00 0.09 0.14 0.04
3.2: 0.27 0.02 0.02 0.00 0.00 0.15 0.13 0.14
3.4: 0.49 0.03 0.04 0.00 0.01 0.27 0.20 0.29
3.6: 0.39 0.03 0.02 0.00 0.01 0.23 0.15 0.24
3.8: 0.49 0.03 0.03 0.00 0.02 0.28 0.08 0.40
4.0: 0.57 0.03 0.03 0.00 0.14 0.23 0.16 0.41
4.2: 0.61 0.04 0.03 0.00 0.23 0.16 0.21 0.40
4.4: 0.74 0.05 0.01 0.00 0.42 0.11 0.32 0.42
4.6: 0.71 0.05 0.02 0.01 0.38 0.10 0.29 0.42
4.8: 0.58 0.04 0.04 0.01 0.20 0.11 0.21 0.36
5.0: 0.34 0.02 0.03 0.01 0.12 0.06 0.12 0.21
5.2: 0.09 0.01 0.00 0.00 0.05 0.01 0.03 0.05
5.4: 0.02 0.00 0.00 0.00 0.01 0.00 0.01 0.01
5.6: 0.17 0.01 0.00 0.01 0.08 0.00 0.09 0.08
5.8: 0.39 0.03 0.00 0.03 0.21 0.00 0.20 0.19
6.0: 0.33 0.02 0.00 0.05 0.15 0.00 0.16 0.17
6.2: 0.24 0.02 0.00 0.04 0.10 0.00 0.12 0.12
6.4: 0.22 0.02 0.00 0.04 0.08 0.00 0.11 0.11
6.6: 0.40 0.02 0.00 0.12 0.12 0.00 0.20 0.20
6.8: 0.47 0.03 0.00 0.18 0.11 0.00 0.23 0.24
7.0: 0.44 0.02 0.00 0.20 0.05 0.00 0.22 0.22
7.2: 0.54 0.03 0.00 0.28 0.03 0.00 0.27 0.27
7.4: 0.53 0.03 0.00 0.29 0.02 0.00 0.26 0.26
7.6: 0.57 0.03 0.00 0.33 0.02 0.00 0.28 0.29
7.8: 0.56 0.03 0.00 0.34 0.01 0.00 0.28 0.28

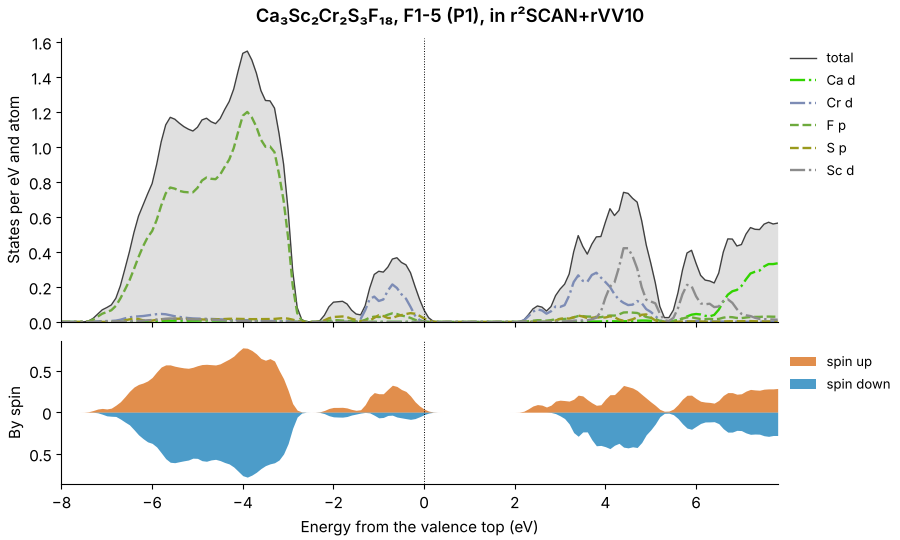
Density of states of F1-5, smeared by 0.1 eV. The gap on the k-mesh is 2.33 eV. The valence top has most weight on S p, and the conduction bottom on Cr d. No bands along a path were calculated for this cell of 56 atoms.

F1-7, an ordering of polymorph F1, has 56 atoms in the cell that was calculated.
Its relaxation, from the learned potential's structure, with the volume in Å³/atom, the pressure in GPa, the largest force in eV/Å and the energy in meV/atom above the last step's:
14.565 +0.09 0.240 +0.76
14.276 +1.19 0.238 +1.04
14.434 +0.06 0.172 +0.16
14.442 -0.04 0.150 +0.12
14.468 -0.03 0.038 0.00
Relaxed:
P1; a 6.459, b 11.179, c 11.726, α 75.4, β 81.7, γ 86.3
Ca 0.898 0.499 0.096
Ca 0.077 0.081 0.166
Ca 0.629 0.205 0.006
Ca 0.603 0.350 0.702
Ca 0.111 0.748 0.290
Ca 0.195 0.464 0.525
Sc 0.372 0.035 0.853
Sc 0.869 0.877 0.997
Sc 0.604 0.931 0.297
Sc 0.669 0.569 0.369
Cr 0.465 0.138 0.510
Cr 0.113 0.339 0.872
Cr 0.966 0.252 0.441
Cr 0.410 0.356 0.222
S 0.177 0.731 0.550
S 0.637 0.593 0.807
S 0.879 0.807 0.586
S 0.341 0.677 0.813
S 0.346 0.801 0.654
S 0.822 0.746 0.764
F 0.330 0.221 0.170
F 0.696 0.091 0.192
F 0.032 0.485 0.916
F 0.517 0.995 0.445
F 0.530 0.235 0.348
F 0.669 0.860 0.150
F 0.788 0.389 0.384
F 0.194 0.365 0.363
F 0.089 0.858 0.108
F 0.866 0.698 0.004
F 0.938 0.322 0.580
F 0.933 0.588 0.447
F 0.972 0.195 0.306
F 0.309 0.927 0.269
F 0.544 0.505 0.540
F 0.234 0.465 0.129
F 0.229 0.425 0.715
F 0.626 0.748 0.379
F 0.348 0.603 0.362
F 0.835 0.334 0.834
F 0.911 0.916 0.316
F 0.399 0.341 0.899
F 0.568 0.496 0.234
F 0.185 0.189 0.819
F 0.129 0.923 0.871
F 0.602 0.158 0.813
F 0.174 0.130 0.499
F 0.637 0.362 0.099
F 0.605 0.914 0.911
F 0.754 0.142 0.527
F 0.878 0.055 0.996
F 0.424 0.045 0.673
F 0.352 0.072 0.015
F 0.002 0.259 0.030
F 0.900 0.621 0.232
F 0.418 0.283 0.566
Ca has 6 to 9 S/F at 2.20–3.09 Å (uncounted ones from 2.98); Sc has 6 or 7 F at 1.97–2.15 Å; Cr has 6 F at 1.85–2.02 Å; S–S contacts of 2.01–2.08 Å.
By those neighbours, the Ca polyhedra share corners, edges and faces with one another and form a three-dimensional network; the Sc polyhedra share corners with one another and form chains; the Cr polyhedra share corners with one another and form isolated groups and chains. All the bonds between cations and anions together form isolated groups and a three-dimensional network.

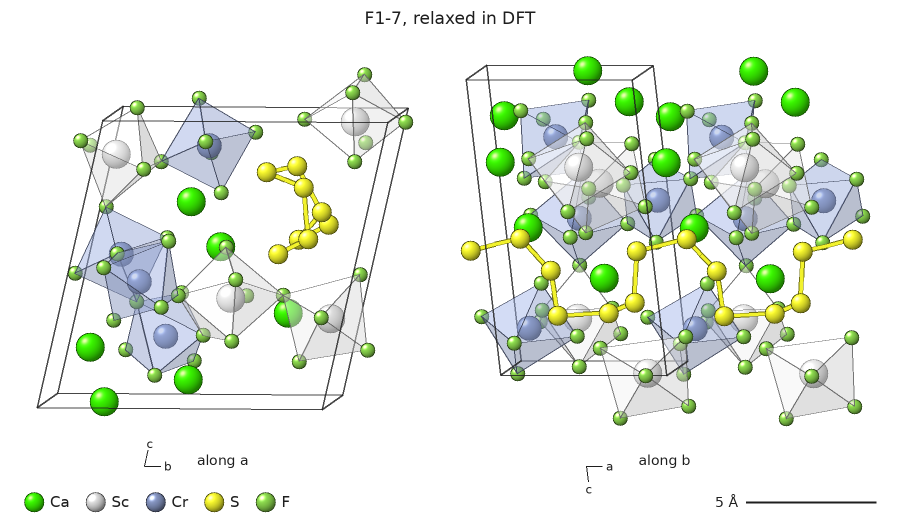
F1-7, relaxed in DFT, seen along a (left) and along b (right), with its conventional cell outlined. Polyhedra are drawn round Sc and Cr, and the bonds of Ca are left out.

Volume 14.47 Å³/atom. Energy +3.6 meV/atom above DFT's lowest, where the learned potential had +3.7 above its own lowest of these.
On the final k-mesh, 4×2×2, the largest force is 0.058 eV/Å.
The gap is 2.28 eV, and the smallest direct one 2.34 eV.
The valence top lies at k = (0.000, 0.500, 0.000) in the calculated cell's axes in the up spin, and is 79% S p, 9% F p and 9% Cr d. Its inverse masses along x, y and z are 1.27, 0.03 and 0.00 per electron mass.
The conduction bottom lies at k = (0.500, 0.000, 0.500) in the calculated cell's axes in the up spin, and is 85% Cr d and 10% F p. Its inverse masses along x, y and z are 0.21, 0.01 and 0.02 per electron mass.
The net moment's size is 12.00 μB for the 56 atoms, with Cr 2.69 in the atoms' spheres.
The relaxation and the bands in r²SCAN+rVV10 took 26925 s on 16 CPU cores (AMD EPYC).
The density of states per eV and atom, smeared by 0.1 eV, against the energy in eV from the valence top. An orbital's share counts only what lies in the atoms' spheres. Energies with no states are left out. Columns: total, F p, S p, Ca d, Sc d, Cr d, up, down.
-7.4: 0.03 0.02 0.00 0.00 0.00 0.00 0.02 0.00
-7.2: 0.09 0.06 0.00 0.00 0.00 0.01 0.06 0.03
-7.0: 0.14 0.10 0.00 0.00 0.00 0.01 0.08 0.07
-6.8: 0.17 0.12 0.00 0.00 0.00 0.01 0.10 0.08
-6.6: 0.36 0.22 0.01 0.00 0.00 0.03 0.23 0.12
-6.4: 0.51 0.30 0.02 0.00 0.00 0.03 0.28 0.23
-6.2: 0.59 0.38 0.01 0.00 0.01 0.03 0.30 0.29
-6.0: 0.78 0.51 0.01 0.00 0.01 0.03 0.40 0.38
-5.8: 1.05 0.69 0.02 0.01 0.02 0.04 0.53 0.52
-5.6: 1.13 0.74 0.02 0.01 0.02 0.04 0.56 0.58
-5.4: 1.09 0.72 0.02 0.01 0.02 0.03 0.53 0.56
-5.2: 1.20 0.81 0.02 0.01 0.02 0.03 0.60 0.59
-5.0: 1.16 0.80 0.01 0.01 0.01 0.02 0.58 0.58
-4.8: 1.12 0.79 0.01 0.01 0.01 0.02 0.55 0.57
-4.6: 1.18 0.85 0.01 0.01 0.01 0.01 0.57 0.60
-4.4: 1.24 0.91 0.02 0.01 0.01 0.01 0.62 0.62
-4.2: 1.32 0.99 0.02 0.01 0.01 0.01 0.67 0.66
-4.0: 1.49 1.14 0.02 0.01 0.01 0.01 0.75 0.74
-3.8: 1.45 1.13 0.02 0.01 0.00 0.01 0.72 0.73
-3.6: 1.34 1.05 0.02 0.01 0.00 0.01 0.65 0.69
-3.4: 1.22 0.96 0.02 0.00 0.00 0.01 0.61 0.61
-3.2: 1.04 0.81 0.02 0.00 0.00 0.01 0.51 0.53
-3.0: 0.56 0.41 0.02 0.00 0.00 0.00 0.21 0.35
-2.8: 0.11 0.07 0.01 0.00 0.00 0.00 0.04 0.07
-2.2: 0.06 0.01 0.01 0.00 0.00 0.00 0.03 0.03
-2.0: 0.11 0.01 0.03 0.00 0.00 0.00 0.06 0.06
-1.8: 0.10 0.01 0.03 0.00 0.00 0.00 0.05 0.05
-1.6: 0.07 0.00 0.02 0.00 0.00 0.00 0.03 0.03
-1.4: 0.07 0.01 0.00 0.00 0.00 0.04 0.06 0.01
-1.2: 0.21 0.03 0.00 0.00 0.00 0.15 0.21 0.00
-1.0: 0.32 0.04 0.04 0.00 0.00 0.15 0.26 0.06
-0.8: 0.33 0.04 0.03 0.00 0.00 0.17 0.28 0.05
-0.6: 0.32 0.04 0.04 0.00 0.00 0.15 0.26 0.06
-0.4: 0.31 0.03 0.05 0.00 0.00 0.12 0.22 0.08
-0.2: 0.19 0.01 0.05 0.00 0.00 0.03 0.12 0.07
0.0: 0.06 0.00 0.02 0.00 0.00 0.00 0.03 0.03
2.2: 0.04 0.00 0.00 0.00 0.00 0.03 0.04 0.00
2.4: 0.10 0.01 0.00 0.00 0.00 0.08 0.10 0.00
2.6: 0.10 0.01 0.00 0.00 0.00 0.07 0.10 0.00
2.8: 0.07 0.01 0.00 0.00 0.00 0.04 0.06 0.01
3.0: 0.17 0.01 0.02 0.00 0.00 0.07 0.12 0.05
3.2: 0.34 0.03 0.02 0.00 0.01 0.21 0.15 0.19
3.4: 0.55 0.04 0.04 0.00 0.01 0.32 0.22 0.33
3.6: 0.39 0.03 0.02 0.00 0.01 0.24 0.11 0.28
3.8: 0.39 0.02 0.03 0.00 0.02 0.21 0.06 0.33
4.0: 0.54 0.03 0.02 0.00 0.13 0.23 0.14 0.40
4.2: 0.63 0.03 0.03 0.00 0.26 0.12 0.26 0.37
4.4: 0.72 0.05 0.01 0.00 0.39 0.10 0.30 0.42
4.6: 0.63 0.05 0.02 0.01 0.28 0.11 0.24 0.39
4.8: 0.64 0.05 0.04 0.01 0.26 0.10 0.25 0.39
5.0: 0.30 0.02 0.02 0.01 0.14 0.02 0.14 0.16
5.2: 0.10 0.01 0.00 0.00 0.06 0.00 0.04 0.06
5.4: 0.03 0.00 0.00 0.00 0.01 0.00 0.01 0.01
5.6: 0.14 0.01 0.00 0.01 0.07 0.00 0.08 0.07
5.8: 0.28 0.02 0.00 0.03 0.13 0.00 0.15 0.13
6.0: 0.34 0.02 0.00 0.05 0.15 0.00 0.17 0.17
6.2: 0.28 0.02 0.00 0.04 0.12 0.00 0.14 0.14
6.4: 0.28 0.02 0.00 0.06 0.11 0.00 0.14 0.14
6.6: 0.44 0.03 0.00 0.14 0.12 0.00 0.22 0.22
6.8: 0.52 0.03 0.00 0.20 0.12 0.00 0.26 0.26
7.0: 0.61 0.03 0.00 0.29 0.08 0.00 0.31 0.30
7.2: 0.65 0.04 0.00 0.34 0.05 0.00 0.32 0.32
7.4: 0.55 0.03 0.00 0.31 0.02 0.00 0.28 0.27
7.6: 0.57 0.03 0.00 0.33 0.02 0.00 0.29 0.28

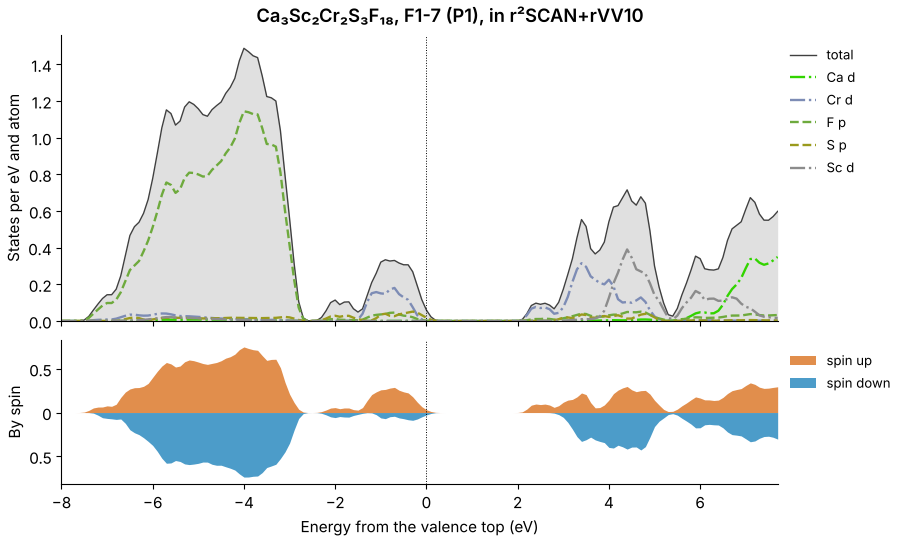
Density of states of F1-7, smeared by 0.1 eV. The gap on the k-mesh is 2.28 eV. The valence top has most weight on S p, and the conduction bottom on Cr d. No bands along a path were calculated for this cell of 56 atoms.

F1-SQS, a special quasirandom structure of polymorph F1, has 56 atoms in the cell that was calculated.
Relaxed:
P1; a 6.695, b 11.288, c 11.951, α 69.7, β 87.1, γ 84.3
Ca 0.391 0.013 0.862
Ca 0.874 0.855 0.036
Ca 0.935 0.281 0.368
Ca 0.435 0.386 0.225
Ca 0.694 0.617 0.359
Ca 0.232 0.470 0.507
Sc 0.489 0.128 0.512
Sc 0.110 0.321 0.852
Sc 0.699 0.313 0.638
Sc 0.121 0.782 0.316
Cr 0.811 0.495 0.029
Cr 0.603 0.915 0.328
Cr 0.165 0.089 0.164
Cr 0.556 0.182 0.053
S 0.166 0.722 0.586
S 0.666 0.596 0.828
S 0.876 0.805 0.606
S 0.373 0.674 0.846
S 0.332 0.798 0.678
S 0.831 0.757 0.781
F 0.334 0.224 0.159
F 0.656 0.072 0.205
F 0.024 0.452 0.932
F 0.557 0.982 0.453
F 0.607 0.219 0.348
F 0.639 0.829 0.217
F 0.662 0.439 0.336
F 0.193 0.416 0.343
F 0.053 0.942 0.158
F 0.914 0.643 0.022
F 0.943 0.371 0.531
F 0.985 0.635 0.439
F 0.000 0.131 0.274
F 0.309 0.942 0.297
F 0.573 0.490 0.549
F 0.948 0.402 0.170
F 0.232 0.426 0.704
F 0.561 0.759 0.442
F 0.345 0.647 0.341
F 0.843 0.357 0.764
F 0.883 0.882 0.362
F 0.401 0.291 0.922
F 0.572 0.546 0.098
F 0.147 0.171 0.809
F 0.134 0.901 0.926
F 0.587 0.183 0.768
F 0.217 0.158 0.453
F 0.669 0.332 0.060
F 0.603 0.861 0.952
F 0.767 0.175 0.555
F 0.738 0.096 0.983
F 0.460 0.017 0.676
F 0.377 0.054 0.058
F 0.041 0.203 0.029
F 0.988 0.709 0.218
F 0.431 0.289 0.555
Ca has 5 to 8 F at 2.10–2.58 Å (uncounted ones from 2.55); Sc has 6 F at 1.91–2.25 Å; Cr has 6 S/F at 1.82–2.47 Å; S–S contacts of 1.98–2.11 Å.
By those neighbours, the Ca polyhedra share corners and edges with one another and form chains; the Sc polyhedra share corners and edges with one another and form isolated groups; the Cr polyhedra share corners and edges with one another and form isolated groups. All the bonds between cations and anions together form isolated groups and a three-dimensional network.
Volume 15.05 Å³/atom. Energy +69.4 meV/atom above DFT's lowest, where the learned potential had +72.6 above its own lowest of these.
On the final k-mesh, 4×2×2, the largest force is 0.029 eV/Å.
The gap is 2.21 eV, and direct to within 0.005 eV.
The valence top lies at k = (0.000, 0.000, 0.500) in the calculated cell's axes in the up spin, and is 72% S p, 15% Cr d and 10% F p. Its inverse masses along x, y and z are 0.79, 0.01 and 0.01 per electron mass.
The conduction bottom lies at k = (0.000, 0.000, 0.000) in the calculated cell's axes in the up spin, and is 81% Cr d, 12% F p and 3% Sc d. Its inverse masses along x, y and z are 0.08, 0.01 and 0.01 per electron mass.
The net moment's size is 12.00 μB for the 56 atoms, with F 0.00 to 0.05 and Cr 2.67 in the atoms' spheres.
The relaxation and the bands in r²SCAN+rVV10 took 29943 s on 16 CPU cores (AMD EPYC).

F2-1, one ordering of polymorph F2, has 56 atoms in the cell that was calculated.
Its relaxation, from the learned potential's structure, with the volume in Å³/atom, the pressure in GPa, the largest force in eV/Å and the energy in meV/atom above the last step's:
14.445 +0.05 0.224 +1.01
14.158 +0.89 0.225 +0.77
14.264 -0.03 0.045 +0.01
14.278 -0.06 0.024 0.00
Relaxed:
P1; a 5.645, b 11.425, c 12.722, α 84.9, β 81.3, γ 81.1
Ca 0.428 0.969 0.864
Ca 0.123 0.074 0.187
Ca 0.600 0.246 0.732
Ca 0.227 0.692 0.225
Ca 0.397 0.342 0.275
Ca 0.119 0.434 0.602
Sc 0.455 0.085 0.544
Sc 0.872 0.524 0.111
Sc 0.902 0.244 0.452
Sc 0.641 0.573 0.406
Cr 0.896 0.859 0.056
Cr 0.096 0.318 0.889
Cr 0.640 0.883 0.324
Cr 0.604 0.162 0.011
S 0.957 0.789 0.592
S 0.416 0.664 0.850
S 0.608 0.746 0.606
S 0.064 0.671 0.825
S 0.972 0.834 0.742
S 0.607 0.599 0.710
F 0.893 0.238 0.001
F 0.351 0.069 0.021
F 0.974 0.461 0.961
F 0.578 0.937 0.467
F 0.600 0.185 0.413
F 0.195 0.456 0.151
F 0.715 0.393 0.386
F 0.173 0.343 0.441
F 0.109 0.893 0.933
F 0.655 0.854 0.971
F 0.804 0.337 0.589
F 0.912 0.554 0.488
F 0.472 0.196 0.152
F 0.726 0.385 0.167
F 0.407 0.534 0.530
F 0.384 0.536 0.318
F 0.283 0.395 0.772
F 0.473 0.742 0.362
F 0.345 0.972 0.297
F 0.849 0.343 0.803
F 0.803 0.013 0.282
F 0.394 0.296 0.958
F 0.673 0.833 0.182
F 0.237 0.173 0.828
F 0.928 0.782 0.349
F 0.698 0.109 0.868
F 0.157 0.103 0.479
F 0.061 0.224 0.298
F 0.556 0.625 0.108
F 0.761 0.126 0.590
F 0.018 0.691 0.071
F 0.423 0.005 0.688
F 0.140 0.875 0.141
F 0.814 0.030 0.067
F 0.863 0.588 0.262
F 0.327 0.242 0.615
Ca has 6 to 8 F at 2.16–2.66 Å (uncounted ones from 2.61); Sc has 6 or 7 F at 1.93–2.24 Å; Cr has 6 F at 1.86–1.98 Å; S–S contacts of 2.04–2.09 Å.
By those neighbours, the Ca polyhedra share corners and edges with one another and form a three-dimensional network; the Sc polyhedra share corners and edges with one another and form chains; the Cr polyhedra share corners with one another and form chains. All the bonds between cations and anions together form isolated groups and a three-dimensional network.

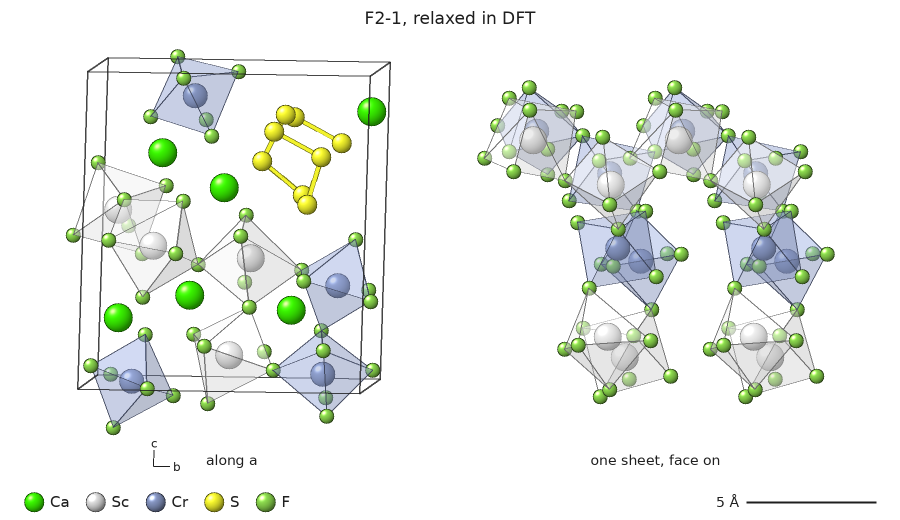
F2-1, relaxed in DFT, seen along a (left) and as one sheet, face on (right), with its conventional cell outlined. Polyhedra are drawn round Sc and Cr, and the bonds of Ca are left out.

Volume 14.28 Å³/atom. Energy +5.2 meV/atom above DFT's lowest, where the learned potential had +6.1 above its own lowest of these.
On the final k-mesh, 4×2×2, the largest force is 0.028 eV/Å.
The gap is 2.29 eV, and direct.
The valence top lies at k = (0.000, 0.500, 0.500) in the calculated cell's axes in the up spin, and is 72% S p, 14% Cr d and 12% F p. Its inverse masses along x, y and z are 0.29, 0.01 and 0.00 per electron mass.
The conduction bottom lies at k = (0.000, 0.500, 0.500) in the calculated cell's axes in the up spin, and is 84% Cr d and 12% F p. Its inverse masses along x, y and z are 0.05, 0.02 and 0.00 per electron mass.
The net moment's size is 12.00 μB for the 56 atoms, with Cr 2.68 to 2.70 in the atoms' spheres.
The relaxation and the bands in r²SCAN+rVV10 took 19254 s on 16 CPU cores (AMD EPYC).
The density of states per eV and atom, smeared by 0.1 eV, against the energy in eV from the valence top. An orbital's share counts only what lies in the atoms' spheres. Energies with no states are left out. Columns: total, F p, S p, Ca d, Sc d, Cr d, up, down.
-7.4: 0.02 0.01 0.00 0.00 0.00 0.00 0.02 0.00
-7.2: 0.09 0.06 0.00 0.00 0.00 0.01 0.06 0.03
-7.0: 0.08 0.06 0.00 0.00 0.00 0.01 0.02 0.06
-6.8: 0.12 0.08 0.00 0.00 0.00 0.01 0.10 0.02
-6.6: 0.27 0.18 0.00 0.00 0.00 0.02 0.15 0.12
-6.4: 0.38 0.23 0.01 0.00 0.00 0.03 0.22 0.15
-6.2: 0.59 0.36 0.02 0.00 0.01 0.04 0.38 0.21
-6.0: 0.94 0.60 0.02 0.00 0.01 0.04 0.45 0.49
-5.8: 1.02 0.67 0.01 0.01 0.02 0.04 0.50 0.53
-5.6: 1.04 0.69 0.01 0.01 0.02 0.04 0.52 0.52
-5.4: 0.99 0.67 0.01 0.01 0.01 0.03 0.47 0.52
-5.2: 1.01 0.69 0.01 0.01 0.01 0.03 0.50 0.51
-5.0: 1.03 0.71 0.01 0.01 0.01 0.02 0.50 0.53
-4.8: 1.03 0.71 0.02 0.01 0.01 0.02 0.51 0.52
-4.6: 1.14 0.81 0.02 0.01 0.01 0.01 0.57 0.57
-4.4: 1.27 0.93 0.02 0.01 0.01 0.01 0.64 0.64
-4.2: 1.30 0.96 0.02 0.01 0.01 0.01 0.66 0.64
-4.0: 1.37 1.04 0.02 0.01 0.01 0.01 0.69 0.68
-3.8: 1.46 1.13 0.01 0.01 0.01 0.01 0.74 0.72
-3.6: 1.35 1.05 0.02 0.01 0.00 0.01 0.64 0.71
-3.4: 1.16 0.89 0.02 0.01 0.00 0.01 0.57 0.59
-3.2: 1.05 0.80 0.02 0.00 0.00 0.01 0.53 0.52
-3.0: 0.86 0.65 0.02 0.00 0.00 0.00 0.38 0.48
-2.8: 0.55 0.43 0.01 0.00 0.00 0.00 0.26 0.29
-2.6: 0.22 0.18 0.00 0.00 0.00 0.00 0.09 0.14
-2.4: 0.01 0.01 0.00 0.00 0.00 0.00 0.00 0.00
-2.2: 0.02 0.00 0.01 0.00 0.00 0.00 0.01 0.01
-2.0: 0.09 0.01 0.02 0.00 0.00 0.00 0.05 0.05
-1.8: 0.10 0.01 0.03 0.00 0.00 0.00 0.05 0.05
-1.6: 0.13 0.01 0.03 0.00 0.00 0.00 0.06 0.06
-1.4: 0.07 0.01 0.00 0.00 0.00 0.05 0.06 0.01
-1.2: 0.20 0.03 0.01 0.00 0.00 0.13 0.19 0.01
-1.0: 0.24 0.03 0.02 0.00 0.00 0.12 0.20 0.04
-0.8: 0.38 0.04 0.05 0.00 0.00 0.17 0.30 0.08
-0.6: 0.24 0.03 0.03 0.00 0.00 0.11 0.19 0.04
-0.4: 0.24 0.02 0.04 0.00 0.00 0.08 0.17 0.06
-0.2: 0.23 0.02 0.03 0.00 0.00 0.09 0.17 0.05
0.0: 0.19 0.02 0.04 0.00 0.00 0.05 0.13 0.06
0.2: 0.01 0.00 0.00 0.00 0.00 0.00 0.01 0.00
2.2: 0.04 0.00 0.00 0.00 0.00 0.03 0.04 0.00
2.4: 0.07 0.01 0.00 0.00 0.00 0.06 0.07 0.00
2.6: 0.07 0.01 0.00 0.00 0.00 0.05 0.07 0.00
2.8: 0.06 0.01 0.00 0.00 0.00 0.04 0.05 0.00
3.0: 0.19 0.02 0.01 0.00 0.00 0.10 0.15 0.04
3.2: 0.38 0.03 0.02 0.00 0.00 0.22 0.18 0.20
3.4: 0.35 0.02 0.02 0.00 0.00 0.21 0.11 0.24
3.6: 0.37 0.03 0.02 0.00 0.00 0.23 0.12 0.26
3.8: 0.41 0.03 0.02 0.00 0.01 0.26 0.11 0.30
4.0: 0.35 0.02 0.02 0.00 0.02 0.19 0.08 0.27
4.2: 0.55 0.03 0.04 0.00 0.16 0.13 0.19 0.35
4.4: 0.76 0.05 0.04 0.00 0.28 0.18 0.26 0.50
4.6: 0.65 0.04 0.03 0.00 0.30 0.10 0.28 0.37
4.8: 0.64 0.04 0.03 0.00 0.33 0.06 0.28 0.36
5.0: 0.54 0.04 0.01 0.00 0.32 0.04 0.25 0.29
5.2: 0.27 0.02 0.00 0.00 0.13 0.07 0.08 0.19
5.4: 0.02 0.00 0.00 0.00 0.00 0.01 0.00 0.02
5.6: 0.01 0.00 0.00 0.00 0.00 0.00 0.00 0.00
5.8: 0.05 0.00 0.00 0.00 0.02 0.00 0.03 0.02
6.0: 0.30 0.02 0.00 0.01 0.19 0.00 0.16 0.15
6.2: 0.25 0.02 0.00 0.02 0.12 0.00 0.13 0.12
6.4: 0.43 0.03 0.00 0.06 0.20 0.00 0.22 0.21
6.6: 0.43 0.03 0.00 0.11 0.13 0.00 0.21 0.22
6.8: 0.59 0.04 0.01 0.20 0.14 0.00 0.30 0.29
7.0: 0.69 0.04 0.01 0.29 0.11 0.00 0.34 0.34
7.2: 0.62 0.03 0.00 0.33 0.05 0.00 0.31 0.31
7.4: 0.61 0.03 0.00 0.35 0.03 0.00 0.30 0.31
7.6: 0.50 0.03 0.00 0.27 0.03 0.00 0.25 0.25
7.8: 0.54 0.03 0.00 0.32 0.02 0.00 0.26 0.27

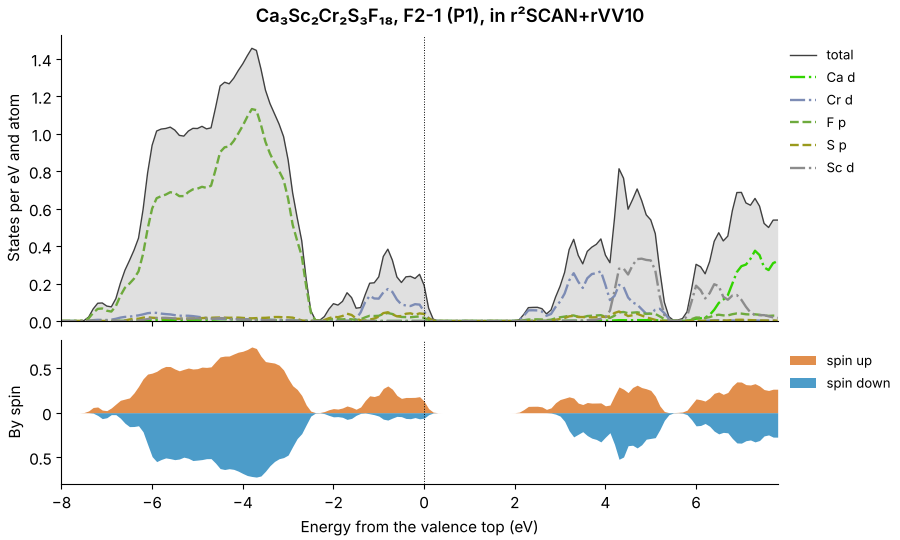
Density of states of F2-1, smeared by 0.1 eV. The gap on the k-mesh is 2.29 eV. The valence top has most weight on S p, and the conduction bottom on Cr d. No bands along a path were calculated for this cell of 56 atoms.
